# The orderings of Ga3CoCl6 on framework F2

The nominal charges in Ga3CoCl6 are Ga +1, Co +3 and Cl -1. This lists ways in which its elements can be arranged on one framework, each relaxed, atoms and cell together. These energies come from a learned interatomic potential, not from DFT, and are for static structures at zero pressure.

Framework F2 was taken from state S6. In its cell of 40 atoms, Co and Ga share sites, which gives 1820 arrangements. With the shared sites taken as alike it has space group P1, and 1 symmetry operations map the cell on itself. Symmetry leaves 1820 distinct ones, and all were relaxed. In 1372 the atoms left the framework as they relaxed.

The mean cell, in Å and degrees: a 7.524, b 9.577, c 15.377, α 104.6, β 92.1, γ 109.9
Its other atoms, in fractional coordinates:
Cl 0.862 0.637 0.413
Cl 0.024 0.185 0.157
Cl 0.237 0.944 0.311
Cl 0.126 0.844 0.076
Cl 0.544 0.497 0.216
Cl 0.566 0.169 0.191
Cl 0.676 0.877 0.002
Cl 0.079 0.581 0.205
Cl 0.462 0.733 0.478
Cl 0.293 0.542 0.006
Cl 0.884 0.300 0.362
Cl 0.416 0.337 0.392
Cl 0.315 0.161 0.007
Cl 0.665 0.553 0.619
Cl 0.904 0.396 0.771
Cl 0.444 0.109 0.532
Cl 0.984 0.836 0.856
Cl 0.123 0.820 0.623
Cl 0.176 0.442 0.572
Cl 0.706 0.017 0.708
Cl 0.892 0.185 0.932
Cl 0.938 0.039 0.504
Cl 0.390 0.703 0.787
Cl 0.704 0.503 0.997
The shared sites:
1 0.443 0.524 0.517
2 0.754 0.826 0.393
3 0.979 0.785 0.194
4 0.676 0.402 0.308
5 0.380 0.770 0.252
6 0.597 0.691 0.088
7 0.787 0.076 0.236
8 0.701 0.822 0.243
9 0.989 0.020 0.996
10 0.394 0.353 0.919
11 0.594 0.220 0.727
12 0.176 0.963 0.772
13 0.004 0.189 0.788
14 0.199 0.080 0.612
15 0.338 0.453 0.727
16 0.311 0.232 0.769

Each line gives the elements on the shared sites in that order, the space group before relaxing if it isn't P1, the number of arrangements that symmetry makes the same as this one, the relaxed volume in Å³/atom, and the energy in meV per atom above the lowest state of Ga3CoCl6 that the search found. These are the 100 lowest of the 1820, in no order.

Ga Ga Ga Co Ga Ga Ga Co Co Ga Ga Ga Ga Ga Co Ga, ×1, 25.11, +68.6, left the framework
Ga Ga Ga Co Ga Ga Ga Co Ga Co Ga Ga Ga Ga Ga Co, ×1, 24.57, +45.7
Co Ga Ga Ga Ga Ga Ga Ga Co Ga Ga Ga Ga Co Ga Co, ×1, 25.02, +74.3, left the framework
Ga Ga Ga Ga Ga Ga Ga Co Co Ga Ga Ga Co Ga Ga Co, ×1, 24.57, +44.3
Ga Co Ga Ga Ga Ga Ga Co Co Ga Ga Ga Ga Ga Ga Co, ×1, 24.23, +44.0
Co Ga Ga Co Ga Ga Ga Co Ga Ga Ga Ga Ga Ga Ga Co, ×1, 24.16, +21.0
Co Ga Ga Ga Ga Co Ga Co Ga Ga Ga Ga Ga Ga Ga Co, ×1, 24.35, +53.8
Ga Ga Ga Ga Ga Ga Ga Co Co Co Ga Ga Ga Ga Ga Co, ×1, 24.58, +45.9
Ga Co Ga Co Ga Ga Ga Co Ga Ga Ga Ga Ga Ga Ga Co, ×1, 24.57, +48.1
Co Ga Ga Co Ga Ga Ga Ga Ga Ga Ga Ga Ga Co Ga Co, ×1, 25.57, +70.5, left the framework
Ga Ga Ga Co Ga Ga Ga Co Ga Ga Ga Ga Co Ga Ga Co, ×1, 24.52, +43.9
Co Ga Ga Ga Ga Ga Ga Co Ga Ga Co Ga Ga Ga Ga Co, ×1, 24.33, +53.7
Ga Ga Ga Co Ga Ga Ga Co Co Ga Ga Ga Ga Co Ga Ga, ×1, 24.39, +60.5, left the framework
Co Ga Ga Ga Ga Ga Ga Co Co Ga Ga Ga Ga Ga Ga Co, ×1, 24.09, +14.6
Ga Ga Ga Ga Co Co Ga Co Ga Ga Ga Ga Ga Ga Ga Co, ×1, 25.50, +76.6, left the framework
Ga Ga Ga Co Ga Ga Ga Co Co Ga Ga Co Ga Ga Ga Ga, ×1, 25.14, +70.5, left the framework
Ga Ga Ga Ga Co Ga Ga Co Co Ga Ga Ga Ga Ga Ga Co, ×1, 24.45, +51.4
Ga Ga Co Ga Ga Ga Ga Co Co Ga Ga Ga Ga Ga Ga Co, ×1, 24.34, +43.7
Ga Ga Ga Co Co Ga Ga Co Ga Ga Ga Ga Ga Ga Ga Co, ×1, 24.57, +35.9
Ga Ga Co Co Ga Ga Ga Co Ga Ga Ga Ga Ga Ga Ga Co, ×1, 24.40, +44.4
Co Ga Ga Ga Ga Ga Co Co Ga Ga Ga Ga Ga Ga Ga Co, ×1, 23.99, +49.1
Co Ga Ga Ga Co Ga Ga Co Ga Ga Ga Ga Ga Ga Ga Co, ×1, 24.04, +61.4
Ga Ga Ga Co Ga Co Ga Ga Ga Ga Ga Co Ga Ga Ga Co, ×1, 25.55, +76.7
Ga Ga Ga Co Ga Ga Co Co Ga Ga Ga Ga Ga Ga Ga Co, ×1, 24.47, +50.0
Co Ga Co Ga Ga Ga Ga Co Ga Ga Ga Ga Ga Ga Ga Co, ×1, 23.83, +52.6
Ga Ga Ga Ga Ga Ga Co Co Co Ga Ga Ga Ga Ga Ga Co, ×1, 24.37, +41.7
Ga Ga Ga Co Ga Co Ga Co Ga Ga Ga Ga Ga Ga Ga Co, ×1, 24.50, +42.3
Co Ga Ga Co Ga Ga Ga Ga Co Ga Co Ga Ga Ga Ga Ga, ×1, 27.47, +70.7, left the framework
Co Ga Ga Ga Ga Ga Ga Co Co Ga Ga Ga Ga Co Ga Ga, ×1, 24.22, +63.1, left the framework
Ga Ga Ga Co Ga Ga Ga Co Ga Ga Co Ga Ga Ga Ga Co, ×1, 24.44, +45.9
Co Ga Ga Ga Ga Ga Ga Co Ga Ga Ga Ga Co Ga Ga Co, ×1, 24.43, +62.0
Co Co Ga Ga Ga Ga Ga Co Ga Ga Ga Ga Ga Ga Ga Co, ×1, 24.09, +54.6
Ga Ga Ga Co Ga Ga Ga Co Co Ga Ga Ga Ga Ga Ga Co, ×1, 24.29, +3.7
Ga Ga Ga Co Ga Ga Ga Co Ga Ga Ga Ga Co Co Ga Ga, ×1, 25.26, +75.0, left the framework
Co Ga Ga Ga Ga Ga Ga Co Co Ga Ga Ga Ga Ga Co Ga, ×1, 24.71, +74.4, left the framework
Ga Ga Ga Ga Ga Co Ga Co Co Ga Ga Ga Ga Ga Ga Co, ×1, 24.45, +42.0
Co Ga Ga Ga Ga Ga Ga Co Ga Co Ga Ga Ga Ga Ga Co, ×1, 24.43, +60.5
Ga Ga Ga Co Ga Co Ga Ga Ga Ga Ga Ga Ga Co Ga Co, ×1, 25.73, +72.1
Ga Ga Ga Co Ga Ga Ga Co Ga Ga Ga Ga Co Ga Co Ga, ×1, 25.10, +72.4, left the framework
Co Ga Ga Co Ga Ga Ga Co Ga Ga Ga Ga Ga Co Ga Ga, ×1, 24.54, +73.3, left the framework
Ga Ga Ga Ga Ga Ga Ga Co Co Ga Co Ga Ga Ga Ga Co, ×1, 24.38, +49.0
Ga Ga Ga Co Ga Ga Ga Ga Co Ga Ga Ga Ga Co Ga Co, ×1, 25.03, +65.9, left the framework
Ga Co Co Ga Ga Ga Ga Ga Co Ga Ga Ga Ga Ga Ga Co, ×1, 24.98, +73.4
Co Ga Ga Co Co Ga Ga Ga Ga Ga Ga Ga Ga Ga Ga Co, ×1, 24.74, +57.3
Ga Co Ga Ga Co Ga Ga Ga Co Ga Ga Ga Ga Ga Ga Co, ×1, 24.75, +67.7
Co Ga Co Co Ga Ga Ga Ga Ga Ga Ga Ga Ga Ga Ga Co, ×1, 25.39, +61.2
Ga Ga Ga Co Co Ga Ga Ga Ga Co Ga Ga Ga Ga Ga Co, ×1, 25.14, +76.5
Ga Ga Ga Ga Ga Ga Ga Co Co Ga Ga Co Ga Ga Ga Co, ×1, 24.45, +43.7
Ga Ga Ga Ga Ga Ga Co Co Ga Ga Ga Ga Ga Co Ga Co, ×1, 24.47, +75.5
Co Ga Ga Ga Co Ga Ga Ga Co Ga Ga Ga Ga Ga Ga Co, ×1, 24.99, +48.8
Ga Co Co Co Ga Ga Ga Ga Ga Ga Ga Ga Ga Ga Ga Co, ×1, 25.87, +72.6
Co Ga Co Ga Ga Ga Ga Ga Co Ga Ga Ga Ga Ga Ga Co, ×1, 25.22, +58.2
Ga Co Ga Co Co Ga Ga Ga Ga Ga Ga Ga Ga Ga Ga Co, ×1, 25.40, +65.8
Ga Ga Ga Co Ga Ga Co Ga Co Ga Ga Ga Ga Ga Ga Co, ×1, 24.64, +63.4, left the framework
Ga Ga Ga Co Ga Ga Ga Co Ga Ga Ga Co Ga Ga Ga Co, ×1, 24.42, +42.5
Ga Ga Ga Co Ga Ga Ga Co Ga Ga Ga Ga Ga Co Ga Co, ×1, 24.39, +39.5
Co Co Ga Co Ga Ga Ga Ga Ga Ga Ga Ga Ga Ga Ga Co, ×1, 24.86, +69.2, left the framework
Ga Ga Co Ga Co Ga Ga Ga Co Ga Ga Ga Ga Ga Ga Co, ×1, 24.38, +70.7, left the framework
Co Ga Ga Co Ga Ga Ga Ga Co Ga Ga Ga Ga Co Ga Ga, ×1, 25.99, +74.2, left the framework
Ga Ga Ga Co Ga Ga Ga Co Co Ga Ga Ga Co Ga Ga Ga, ×1, 24.37, +60.3
Co Ga Ga Ga Ga Ga Ga Co Co Ga Co Ga Ga Ga Ga Ga, ×1, 24.47, +68.9, left the framework
Ga Ga Ga Co Ga Ga Ga Co Ga Ga Co Ga Co Ga Ga Ga, ×1, 25.17, +68.4, left the framework
Ga Ga Ga Ga Ga Ga Ga Co Co Ga Ga Ga Ga Ga Co Co, ×1, 24.60, +53.3
Ga Ga Co Co Co Ga Ga Ga Ga Ga Ga Ga Ga Ga Ga Co, ×1, 25.53, +75.2
Co Co Ga Ga Ga Ga Ga Ga Co Ga Ga Ga Ga Ga Ga Co, ×1, 24.97, +41.6, left the framework
Ga Ga Ga Ga Ga Ga Ga Co Co Ga Ga Ga Ga Co Ga Co, ×1, 24.31, +40.8
Ga Ga Ga Co Ga Ga Ga Ga Co Ga Co Ga Ga Ga Ga Co, ×1, 25.73, +74.3, left the framework
Co Ga Ga Co Ga Ga Ga Co Ga Ga Co Ga Ga Ga Ga Ga, ×1, 25.04, +64.7, left the framework
Co Ga Ga Co Ga Ga Ga Co Co Ga Ga Ga Ga Ga Ga Ga, ×1, 24.66, +65.0, left the framework
Ga Ga Ga Co Ga Ga Ga Co Ga Ga Ga Ga Ga Ga Co Co, ×1, 24.07, +50.9
Ga Ga Ga Co Ga Co Ga Ga Co Ga Ga Ga Ga Ga Ga Co, ×1, 24.77, +47.6
Ga Ga Ga Co Ga Ga Ga Co Co Co Ga Ga Ga Ga Ga Ga, ×1, 24.72, +65.7, left the framework
Ga Ga Ga Co Ga Co Ga Ga Ga Ga Co Ga Ga Ga Ga Co, ×1, 25.88, +77.0
Co Co Ga Ga Ga Co Ga Ga Ga Ga Ga Ga Ga Ga Ga Co, ×1, 25.55, +76.9, left the framework
Co Ga Ga Co Ga Ga Ga Co Ga Ga Ga Ga Co Ga Ga Ga, ×1, 25.07, +58.0, left the framework
Ga Ga Ga Co Co Ga Co Ga Ga Ga Ga Ga Ga Ga Ga Co, ×1, 25.66, +76.0, left the framework
Ga Co Ga Co Ga Ga Ga Ga Co Ga Ga Ga Ga Ga Ga Co, ×1, 25.34, +49.4
Co Ga Ga Ga Ga Co Ga Ga Co Ga Ga Ga Ga Ga Ga Co, ×1, 25.14, +58.0
Co Ga Ga Ga Ga Ga Ga Co Ga Ga Ga Ga Ga Ga Co Co, ×1, 24.01, +62.8
Ga Ga Ga Co Ga Co Ga Ga Ga Ga Ga Ga Co Ga Ga Co, ×1, 25.64, +76.8
Co Ga Ga Ga Ga Ga Ga Co Co Co Ga Ga Ga Ga Ga Ga, ×1, 24.57, +71.0, left the framework
Ga Ga Ga Co Ga Ga Ga Co Co Ga Co Ga Ga Ga Ga Ga, ×1, 24.61, +62.1, left the framework
Co Ga Ga Ga Ga Ga Ga Co Co Ga Ga Ga Co Ga Ga Ga, ×1, 24.10, +61.7
Co Ga Ga Ga Ga Ga Ga Co Ga Ga Ga Ga Ga Co Ga Co, ×1, 24.09, +52.6
Ga Ga Ga Ga Co Ga Co Ga Co Ga Ga Ga Ga Ga Ga Co, ×1, 26.51, +71.1, left the framework
Co Ga Ga Co Ga Ga Ga Ga Co Ga Ga Ga Ga Ga Ga Co, ×1, 25.10, +68.6
Co Ga Ga Co Ga Co Ga Ga Ga Ga Ga Ga Ga Ga Ga Co, ×1, 25.41, +52.4
Ga Ga Ga Co Ga Co Ga Co Co Ga Ga Ga Ga Ga Ga Ga, ×1, 25.35, +66.4, left the framework
Ga Ga Ga Co Ga Ga Ga Ga Co Co Ga Ga Ga Ga Ga Co, ×1, 25.11, +75.1, left the framework
Co Ga Ga Co Ga Ga Ga Co Ga Co Ga Ga Ga Ga Ga Ga, ×1, 24.68, +70.6, left the framework
Ga Co Ga Co Ga Ga Co Ga Ga Ga Ga Ga Ga Ga Ga Co, ×1, 25.03, +76.1, left the framework
Ga Ga Ga Co Co Ga Ga Ga Co Ga Ga Ga Ga Ga Ga Co, ×1, 25.10, +40.0
Co Ga Ga Ga Ga Ga Co Ga Co Ga Ga Ga Ga Ga Ga Co, ×1, 24.99, +69.2, left the framework
Co Co Ga Ga Co Ga Ga Ga Ga Ga Ga Ga Ga Ga Ga Co, ×1, 24.59, +76.5
Ga Ga Co Co Ga Ga Ga Ga Co Ga Ga Ga Ga Ga Ga Co, ×1, 25.06, +52.1
Ga Ga Co Co Ga Co Ga Ga Ga Ga Ga Ga Ga Ga Ga Co, ×1, 25.19, +66.7, left the framework
Co Ga Ga Ga Ga Co Co Ga Ga Ga Ga Ga Ga Ga Ga Co, ×1, 24.22, +74.9
Ga Ga Ga Co Co Co Ga Ga Ga Ga Ga Ga Ga Ga Ga Co, ×1, 24.46, +68.2
Co Ga Ga Ga Ga Ga Ga Co Ga Ga Ga Co Ga Ga Ga Co, ×1, 24.14, +56.1
Ga Ga Co Ga Ga Co Ga Ga Co Ga Ga Ga Ga Ga Ga Co, ×1, 25.12, +68.0, left the framework

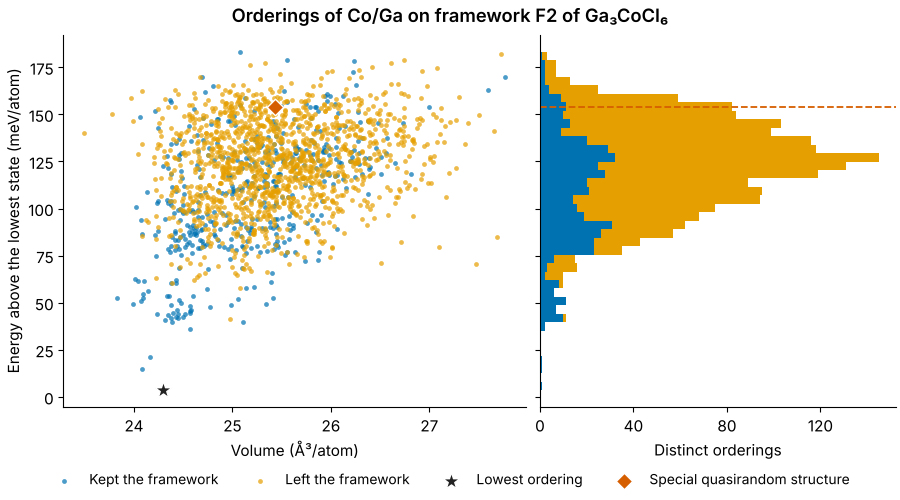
The 1,820 distinct orderings of Co/Ga in the 40-atom cell of framework F2 lie from +3.7 to +183.3 meV/atom once relaxed. The special quasirandom structure lies at +154.1. The mean over all arrangements is +120.3. In 1,372 the atoms left the framework.
